# The vibrations of La2CeZn3Pb3Br21

The nominal charges in La2CeZn3Pb3Br21 are La +3, Ce +3, Zn +2, Pb +2 and Br -1. These are the harmonic vibrations of its low states, in a learned interatomic potential.

## S1, at 0.0 meV/atom

Harmonic phonons, in a supercell of 60 atoms: the mean frequency is 3.09 THz and the highest 7.56 THz.
This small supercell only interpolates most wave vectors, so imaginary modes in it are weak evidence of instability. They came out at q = (0.5, 0.5, 0), 0.96i THz (its cell is too large to follow); q = (0.5, 0.5, 0.5), 0.93i THz (its cell is too large to follow); q = (0.5, 0, 0.5), 0.83i THz (its cell is too large to follow); q = (0.5, 0, 0), 0.81i THz (its cell is too large to follow).
On the mesh, 1.8% of the modes came out below 0.3i THz. Imaginary modes count as real in what follows.
The zero-point energy is 19.3 meV/atom. The vibrational free energy is -66.6 meV/atom at 300 K and -458.2 at 900 K, with entropies of 5.66 and 8.92 k per atom.

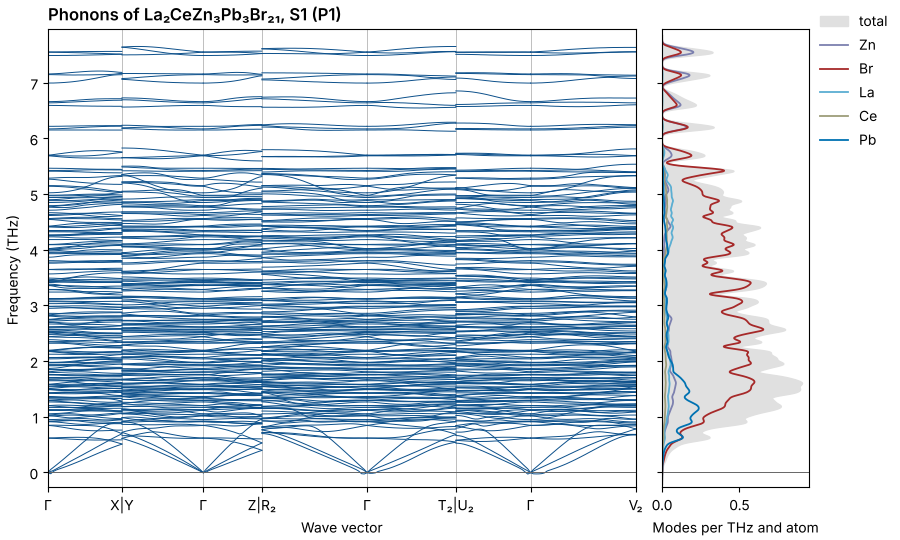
The phonon dispersion of S1, the lowest state, and its density of states by element, from finite displacements in a supercell of 480 atoms in the learned potential, with no splitting of longitudinal and transverse optical modes at Γ. No branch is imaginary by more than 0.1i THz. The search's smaller supercell had given 0.96i THz at q = (0.5, 0.5, 0), which this one doesn't bear out. The top tenth of the frequency range, which ends near 7.7 THz, is 60% Zn and 39% Br by kinetic energy, and the lowest 15% of the modes are 52% Br and 32% Pb.

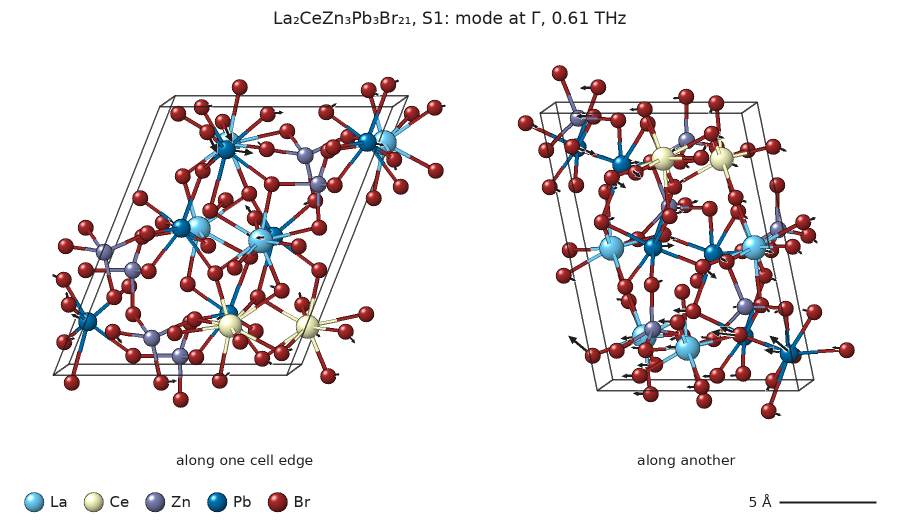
The lowest optical mode at Γ, in S1: 0.61 THz (20 cm⁻¹). By kinetic energy it is 54% Pb and 35% Br. The arrows give the atoms' displacements, much enlarged and seen along two edges of the cell. Those under 15% of the largest are left out.

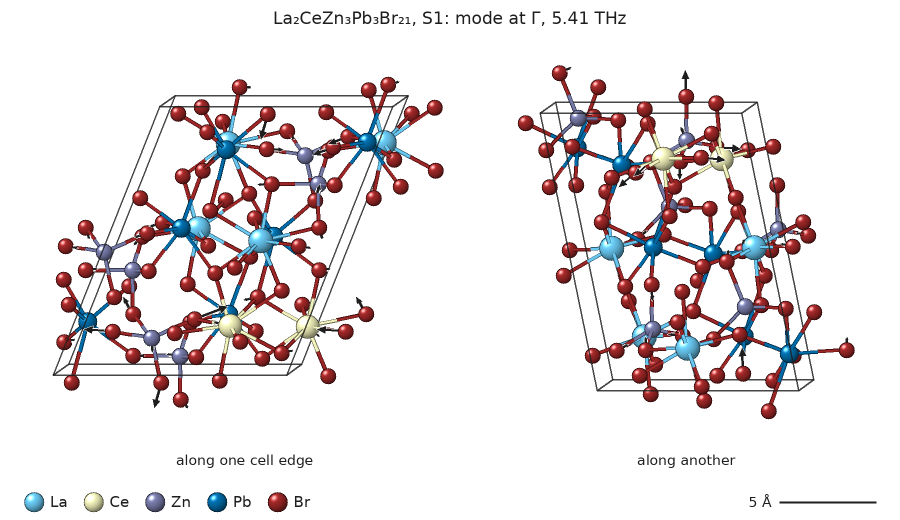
The mode at Γ in which Br carries most of the motion, in S1: 5.41 THz (180 cm⁻¹). By kinetic energy it is 92% Br. The arrows give the atoms' displacements, much enlarged and seen along two edges of the cell. Those under 15% of the largest are left out.

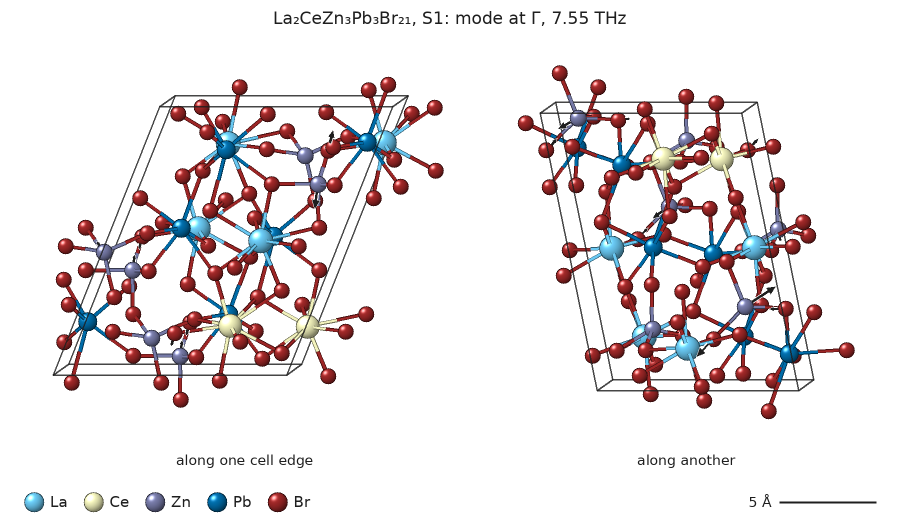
The highest mode at Γ, in S1: 7.55 THz (252 cm⁻¹). By kinetic energy it is 62% Zn and 37% Br. The arrows give the atoms' displacements, much enlarged and seen along two edges of the cell. Those under 15% of the largest are left out.

## S4, at +1.0 meV/atom

Harmonic phonons, in a supercell of 60 atoms: the mean frequency is 3.15 THz and the highest 7.20 THz.
At the few wave vectors tested for instability, no mode lies below 0.3i THz.
The zero-point energy is 19.6 meV/atom. The vibrational free energy is -64.4 meV/atom at 300 K and -451.6 at 900 K, with entropies of 5.57 and 8.83 k per atom.

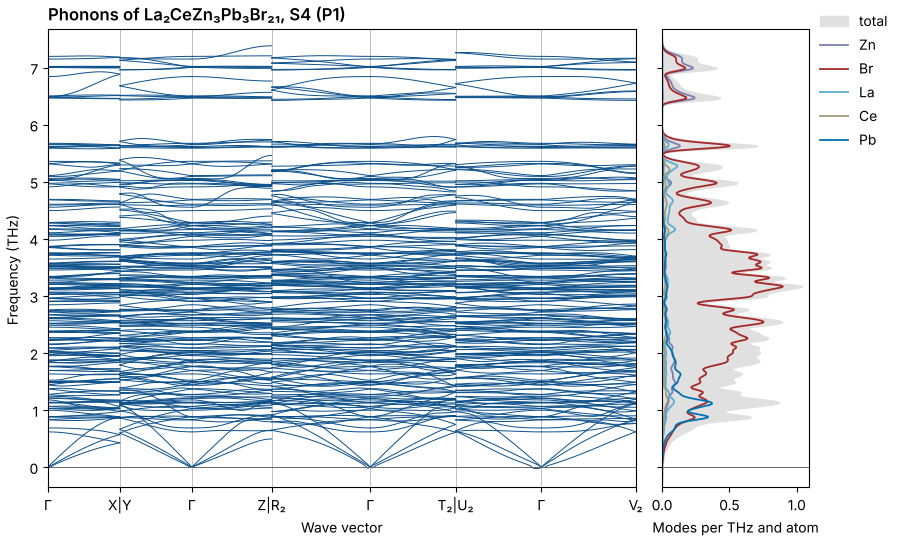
The phonon dispersion of S4, at +1.0 meV/atom, and its density of states by element, from finite displacements in a supercell of 480 atoms in the learned potential, with no splitting of longitudinal and transverse optical modes at Γ. No branch is imaginary by more than 0.1i THz. The top tenth of the frequency range, which ends near 7.4 THz, is 57% Zn and 41% Br by kinetic energy, and the lowest 15% of the modes are 43% Br and 37% Pb.

## S7, at +1.4 meV/atom

Harmonic phonons, in a supercell of 60 atoms: the mean frequency is 3.09 THz and the highest 7.51 THz.
This small supercell only interpolates most wave vectors, so imaginary modes in it are weak evidence of instability. They came out at q = (0.5, 0.5, 0.5), 0.78i THz (its cell is too large to follow); q = (0.5, 0, 0.5), 0.75i THz (its cell is too large to follow); q = (0.5, 0.5, 0), 0.75i THz (its cell is too large to follow); q = (0.5, 0, 0), 0.74i THz (its cell is too large to follow).
On the mesh, 1.5% of the modes came out below 0.3i THz. Imaginary modes count as real in what follows.
The zero-point energy is 19.2 meV/atom. The vibrational free energy is -67.4 meV/atom at 300 K and -460.4 at 900 K, with entropies of 5.68 and 8.95 k per atom.

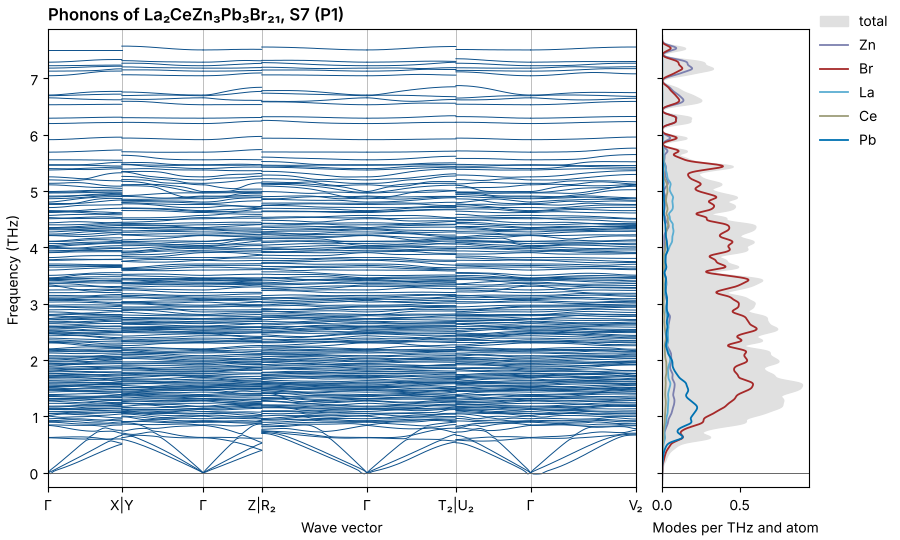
The phonon dispersion of S7, at +1.4 meV/atom, and its density of states by element, from finite displacements in a supercell of 480 atoms in the learned potential, with no splitting of longitudinal and transverse optical modes at Γ. No branch is imaginary by more than 0.1i THz. The search's smaller supercell had given 0.78i THz at q = (0.5, 0.5, 0.5), which this one doesn't bear out. The top tenth of the frequency range, which ends near 7.6 THz, is 59% Zn and 39% Br by kinetic energy, and the lowest 15% of the modes are 52% Br and 31% Pb.
